# Powder patterns and thermal motion: CsAl3HgH12, polymorph F1

DFT here is VASP in r²SCAN+rVV10.

The nominal charges in CsAl3HgH12 are Cs +1, Al +3, Hg +2 and H -1.

The phonons here are calculated in the learned interatomic potential that was used for the structure search.

A powder pattern is how a laboratory would recognise the phase. The lines' places follow from the cell by Bragg's law, λ = 2d sin θ, and their strengths from the structure factor F = Σ f·exp(−2π² g·U·g)·exp(2πi g·r), summed over the atoms. Here g is the reciprocal vector of length 1/d, r an atom's place, U its tensor of mean square displacements, and f its scattering strength. For X-rays f starts at the atomic number and falls with sin θ/λ, and for neutrons it's a fixed length, which doesn't grow with the atomic number. Both come from standard tables for neutral, natural atoms. The wavelength is set to λ = 1.5406 Å (copper Kα₁) throughout.

Polymorph F1 is an ensemble of orderings, and the values are those of ordering F1-1 (P1, 34 atoms) alone. It stands for 96% of the weight at 300 K, which is its own and that of any other orderings that weren't calculated and are assigned to it. It is periodic, so disorder among the sites isn't included.

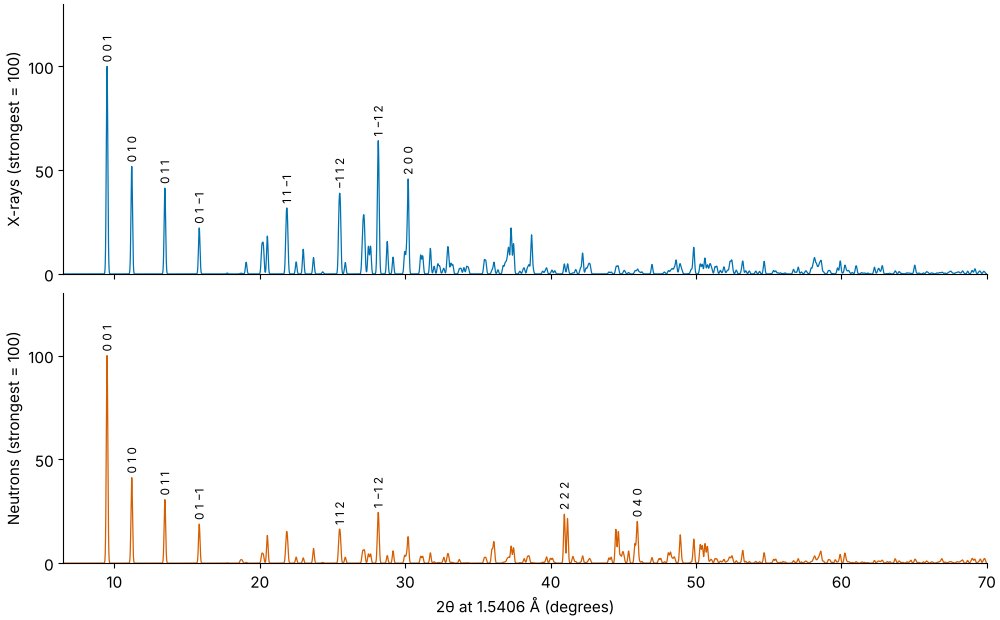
The calculated powder pattern of F1, for X-rays (top) and neutrons (bottom). Lines are given a full width of 0.12°, and some strong peaks are labelled, in the conventional cell of F1, by the reflection that adds the most at their top.

## Polymorph F1

DFT's static cell, in P1, has a = 5.822, b = 7.869 and c = 9.290 Å, with α = 81.4°, β = 89.8° and γ = 89.9°. The thermal strain comes from the learned potential's phonons in twelve strained cells. To first order it is the elastic compliance times Σ E·γ/V, where E is a mode's energy with its zero-point part, γ its Grüneisen tensor and V the volume. At 300 K that gives 1.56%, 1.67% and 1.47% along a, b and c. The cell then has a = 5.913, b = 8.001 and c = 9.426 Å, with α = 80.7°, β = 89.9° and γ = 89.7°, which is 4.6% larger in volume. The fractional coordinates are left as DFT's.

### Thermal motion

An atom of mass m has U = Σ E·e·e*/(m·ω²), averaged over the mesh's wave vectors and summed over the branches, where E is a mode's energy with its zero-point part and e the atom's part of its eigenvector. These come from the learned potential's harmonic phonons, on a mesh of 10×8×6. A finite mesh misses a little of the longest waves' motion. At 300 K the distinct sites have the following, in Å², with B = 8π²U for the mean.

| Element and Wyckoff letter | x | y | z | Least U | Middle | Greatest | Mean U | B |
| --- | --- | --- | --- | --- | --- | --- | --- | --- |
| H a | 0.5001 | 0.4152 | 0.1614 | 0.0194 | 0.0235 | 0.0313 | 0.0247 | 1.95 |
| H a | 0.2642 | 0.6844 | 0.7150 | 0.0475 | 0.1078 | 0.1956 | 0.1170 | 9.24 |
| H a | 0.4998 | 0.1736 | 0.3762 | 0.0211 | 0.0387 | 0.0392 | 0.0330 | 2.61 |
| H a | 0.0034 | 0.9701 | 0.7903 | 0.0204 | 0.0378 | 0.0398 | 0.0327 | 2.58 |
| H a | 0.2010 | 0.1992 | 0.1908 | 0.0167 | 0.0244 | 0.0405 | 0.0272 | 2.15 |
| H a | 0.7999 | 0.1991 | 0.1910 | 0.0166 | 0.0246 | 0.0404 | 0.0272 | 2.15 |
| H a | 0.9999 | 0.4673 | 0.2046 | 0.0178 | 0.0307 | 0.0382 | 0.0289 | 2.28 |
| H a | 0.2989 | 0.9362 | 0.9794 | 0.0160 | 0.0250 | 0.0422 | 0.0277 | 2.19 |
| H a | 0.7024 | 0.9363 | 0.9790 | 0.0160 | 0.0250 | 0.0424 | 0.0278 | 2.20 |
| H a | 0.0008 | 0.1642 | 0.9700 | 0.0173 | 0.0303 | 0.0391 | 0.0289 | 2.28 |
| H a | 0.5013 | 0.2164 | 0.0075 | 0.0194 | 0.0228 | 0.0320 | 0.0247 | 1.95 |
| H a | 0.2198 | 0.7715 | 0.7253 | 0.0475 | 0.0846 | 0.1877 | 0.1066 | 8.42 |
| H a | 0.9994 | 0.9148 | 0.1613 | 0.0189 | 0.0231 | 0.0311 | 0.0244 | 1.92 |
| H a | 0.7815 | 0.6972 | 0.6892 | 0.0744 | 0.1133 | 0.2215 | 0.1364 | 10.77 |
| H a | 0.2991 | 0.6987 | 0.1887 | 0.0164 | 0.0237 | 0.0398 | 0.0266 | 2.10 |
| H a | 0.4992 | 0.4519 | 0.7908 | 0.0208 | 0.0369 | 0.0416 | 0.0331 | 2.61 |
| H a | 0.9988 | 0.6737 | 0.3754 | 0.0215 | 0.0352 | 0.0372 | 0.0313 | 2.47 |
| H a | 0.7006 | 0.6986 | 0.1887 | 0.0163 | 0.0238 | 0.0398 | 0.0266 | 2.10 |
| H a | 0.4998 | 0.9658 | 0.2043 | 0.0185 | 0.0309 | 0.0376 | 0.0290 | 2.29 |
| H a | 0.7993 | 0.4350 | 0.9786 | 0.0164 | 0.0261 | 0.0414 | 0.0280 | 2.21 |
| H a | 0.2020 | 0.4352 | 0.9790 | 0.0163 | 0.0260 | 0.0413 | 0.0279 | 2.20 |
| H a | 0.5017 | 0.6639 | 0.9660 | 0.0176 | 0.0300 | 0.0366 | 0.0281 | 2.22 |
| H a | 0.0008 | 0.7178 | 0.0053 | 0.0192 | 0.0229 | 0.0314 | 0.0245 | 1.93 |
| H a | 0.7085 | 0.7738 | 0.6978 | 0.0901 | 0.0986 | 0.2331 | 0.1406 | 11.10 |
| Al a | 0.5004 | 0.1896 | 0.1960 | 0.0099 | 0.0105 | 0.0125 | 0.0110 | 0.87 |
| Al a | 0.0006 | 0.9432 | 0.9680 | 0.0095 | 0.0098 | 0.0125 | 0.0106 | 0.84 |
| Al a | 0.0005 | 0.3183 | 0.0829 | 0.0082 | 0.0096 | 0.0146 | 0.0108 | 0.85 |
| Al a | 0.9998 | 0.6902 | 0.1944 | 0.0096 | 0.0097 | 0.0126 | 0.0106 | 0.84 |
| Al a | 0.5006 | 0.4433 | 0.9681 | 0.0100 | 0.0101 | 0.0123 | 0.0108 | 0.85 |
| Al a | 0.5004 | 0.8169 | 0.0803 | 0.0080 | 0.0093 | 0.0144 | 0.0105 | 0.83 |
| Cs a | 0.0025 | 0.0186 | 0.4649 | 0.0199 | 0.0263 | 0.0398 | 0.0287 | 2.26 |
| Cs a | 0.4971 | 0.5267 | 0.4614 | 0.0186 | 0.0292 | 0.0300 | 0.0259 | 2.05 |
| Hg a | 0.9963 | 0.3594 | 0.6978 | 0.0260 | 0.0376 | 0.0420 | 0.0352 | 2.78 |
| Hg a | 0.5007 | 0.1145 | 0.7213 | 0.0251 | 0.0385 | 0.0411 | 0.0349 | 2.76 |

| T (K) | Mean U of H | Mean U of Al | Mean U of Cs | Mean U of Hg |
| --- | --- | --- | --- | --- |
| 0 | 0.0256 | 0.0030 | 0.0027 | 0.0025 |
| 100 | 0.0285 | 0.0046 | 0.0094 | 0.0119 |
| 200 | 0.0355 | 0.0075 | 0.0183 | 0.0234 |
| 300 | 0.0443 | 0.0107 | 0.0273 | 0.0351 |
| 400 | 0.0539 | 0.0140 | 0.0363 | 0.0467 |
| 600 | 0.0746 | 0.0207 | 0.0544 | 0.0700 |
| 900 | 0.1071 | 0.0309 | 0.0816 | 0.1050 |

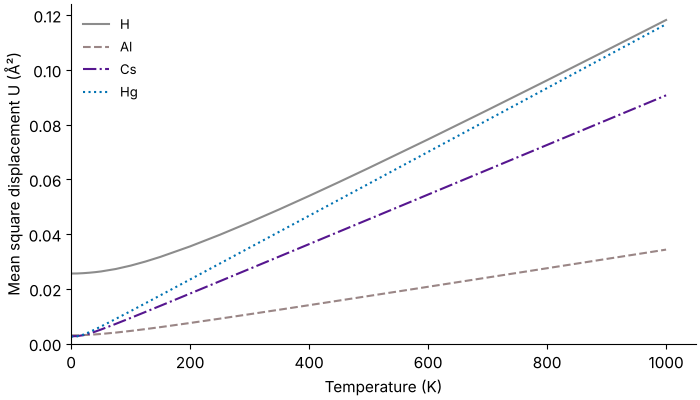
The harmonic mean square displacement along one direction in F1, averaged over directions and over each element's atoms. What remains at 0 K is zero-point motion.

### The strongest X-ray line, worked through

For 0 0 1, d = 9.3022 Å, so 2θ = 9.50° and sin θ/λ = 0.0538 per Å. Each element's sum is over its atoms in the calculated cell of 34, and holds their phases and thermal factors.

| Element | f (electrons) | Sum, real part | Imaginary part |
| --- | --- | --- | --- |
| H | 0.95 | 9.002 | 2.198 |
| Al | 12.37 | 4.365 | 2.457 |
| Cs | 53.35 | −1.938 | 0.457 |
| Hg | 78.74 | −0.498 | −1.919 |

Adding f times each sum gives |F| = 123.6 electrons. The line's strength is |F|² times the number of equivalent reflections, 2, times the Lorentz and polarisation factor (1 + cos²2θ)/(sin²θ·cos θ) = 288.7. Neutrons have the same form without the factor 1 + cos²2θ.

### Lines

From 2θ = 3.1° to 70°, 203 distinct reflections reach 1% of the strongest for X-rays or for neutrons. These are the 150 strongest. Reflections that overlap are listed apart.

| h k l | d (Å) | 2θ (°) | Equivalents | X-ray F (electrons) | X-ray strength (strongest = 100) | Neutron F (fm) | Neutron strength (strongest = 100) |
| --- | --- | --- | --- | --- | --- | --- | --- |
| 0 0 1 | 9.3022 | 9.50 | 2 | 123.6 | 100.0 | 41.5 | 100.0 |
| 0 1 0 | 7.8955 | 11.20 | 2 | 105.1 | 51.8 | 31.4 | 41.3 |
| 0 1 1 | 6.5654 | 13.48 | 2 | 113.2 | 41.4 | 32.5 | 30.6 |
| 0 1 −1 | 5.5905 | 15.84 | 2 | 97.7 | 22.2 | 29.9 | 18.8 |
| 0 0 2 | 4.6511 | 19.07 | 2 | 59.7 | 5.6 | 4.9 | 0.4 |
| 1 1 1 | 4.4046 | 20.14 | 2 | 92.9 | 12.2 | 17.7 | 4.1 |
| −1 1 1 | 4.3826 | 20.25 | 2 | 96.0 | 12.9 | 17.0 | 3.8 |
| 0 1 2 | 4.3245 | 20.52 | 2 | 115.7 | 18.3 | 32.4 | 13.4 |
| 1 1 −1 | 4.0699 | 21.82 | 2 | 135.9 | 22.2 | 31.3 | 11.1 |
| 1 −1 1 | 4.0546 | 21.90 | 2 | 136.9 | 22.3 | 30.2 | 10.2 |
| 0 2 0 | 3.9478 | 22.50 | 2 | 71.8 | 5.8 | 16.6 | 2.9 |
| 0 2 1 | 3.8655 | 22.99 | 2 | 105.1 | 11.9 | 15.8 | 2.5 |
| 0 1 −2 | 3.7512 | 23.70 | 2 | 88.4 | 7.9 | 27.2 | 7.1 |
| 1 1 2 | 3.4964 | 25.45 | 2 | 178.1 | 27.6 | 38.0 | 12.1 |
| −1 1 2 | 3.4847 | 25.54 | 2 | 181.3 | 28.4 | 37.2 | 11.5 |
| 0 2 −1 | 3.4397 | 25.88 | 2 | 81.1 | 5.5 | 18.8 | 2.9 |
| 1 2 0 | 3.2919 | 27.07 | 2 | 137.1 | 14.4 | 25.4 | 4.8 |
| 0 2 2 | 3.2827 | 27.14 | 2 | 153.6 | 17.9 | 19.5 | 2.8 |
| 1 −2 0 | 3.2746 | 27.21 | 2 | 139.7 | 14.7 | 25.5 | 4.8 |
| 1 2 1 | 3.2440 | 27.47 | 2 | 133.3 | 13.1 | 24.6 | 4.4 |
| −1 2 1 | 3.2269 | 27.62 | 2 | 134.3 | 13.2 | 24.7 | 4.4 |
| 1 1 −2 | 3.1709 | 28.12 | 2 | 233.0 | 38.2 | 45.8 | 14.6 |
| 1 −1 2 | 3.1642 | 28.18 | 2 | 235.0 | 38.7 | 46.2 | 14.7 |
| 0 0 3 | 3.1007 | 28.77 | 2 | 152.5 | 15.6 | 23.4 | 3.6 |
| 0 1 3 | 3.0591 | 29.17 | 2 | 111.4 | 8.1 | 30.3 | 5.9 |
| 1 2 −1 | 2.9794 | 29.97 | 2 | 129.6 | 10.3 | 24.4 | 3.7 |
| 1 −2 1 | 2.9670 | 30.10 | 2 | 128.2 | 10.0 | 24.2 | 3.6 |
| 2 0 0 | 2.9564 | 30.21 | 2 | 272.3 | 44.8 | 45.3 | 12.4 |
| 1 2 2 | 2.8762 | 31.07 | 2 | 125.3 | 8.9 | 23.7 | 3.2 |
| −1 2 2 | 2.8639 | 31.21 | 2 | 122.8 | 8.5 | 23.9 | 3.2 |
| 2 0 1 | 2.8178 | 31.73 | 2 | 107.0 | 6.2 | 21.3 | 2.5 |
| 2 0 −1 | 2.8171 | 31.74 | 2 | 106.3 | 6.1 | 21.3 | 2.5 |
| 0 2 −2 | 2.7953 | 31.99 | 2 | 83.0 | 3.7 | 11.2 | 0.7 |
| 2 1 0 | 2.7738 | 32.25 | 2 | 95.0 | 4.7 | 7.0 | 0.3 |
| 2 −1 0 | 2.7635 | 32.37 | 2 | 84.0 | 3.7 | 6.7 | 0.2 |
| 0 1 −3 | 2.7395 | 32.66 | 2 | 69.2 | 2.4 | 22.7 | 2.7 |
| 1 1 3 | 2.7199 | 32.90 | 2 | 129.6 | 8.4 | 23.6 | 2.9 |
| −1 1 3 | 2.7141 | 32.98 | 2 | 130.9 | 8.6 | 24.8 | 3.2 |
| 2 1 1 | 2.7008 | 33.14 | 2 | 100.5 | 5.0 | 8.0 | 0.3 |
| −2 1 1 | 2.6906 | 33.27 | 2 | 94.4 | 4.4 | 8.7 | 0.4 |
| 0 2 3 | 2.6557 | 33.72 | 2 | 71.0 | 2.4 | 18.9 | 1.8 |
| 0 3 1 | 2.6469 | 33.84 | 2 | 73.7 | 2.6 | 4.1 | 0.1 |
| 0 3 0 | 2.6318 | 34.04 | 2 | 80.6 | 3.0 | 5.6 | 0.2 |
| 2 1 −1 | 2.6175 | 34.23 | 2 | 85.3 | 3.4 | 6.0 | 0.2 |
| 2 −1 1 | 2.6094 | 34.34 | 2 | 80.6 | 3.0 | 6.2 | 0.2 |
| 1 2 −2 | 2.5308 | 35.44 | 2 | 119.5 | 6.1 | 23.2 | 2.4 |
| 1 −2 2 | 2.5234 | 35.55 | 2 | 115.9 | 5.7 | 23.4 | 2.5 |
| 2 0 2 | 2.4955 | 35.96 | 2 | 46.4 | 0.9 | 27.7 | 3.4 |
| 2 0 −2 | 2.4945 | 35.97 | 2 | 44.8 | 0.8 | 26.2 | 3.0 |
| 1 1 −3 | 2.4872 | 36.08 | 2 | 86.4 | 3.1 | 38.4 | 6.4 |
| 1 −1 3 | 2.4842 | 36.13 | 2 | 88.1 | 3.2 | 33.3 | 4.8 |
| 0 3 2 | 2.4677 | 36.38 | 2 | 70.4 | 2.0 | 4.5 | 0.1 |
| 2 1 2 | 2.4446 | 36.73 | 2 | 98.7 | 3.8 | 9.6 | 0.4 |
| −2 1 2 | 2.4366 | 36.86 | 2 | 99.4 | 3.9 | 10.6 | 0.5 |
| 0 3 −1 | 2.4316 | 36.94 | 2 | 93.0 | 3.4 | 8.4 | 0.3 |
| 1 2 3 | 2.4264 | 37.02 | 2 | 115.0 | 5.1 | 22.0 | 2.0 |
| 1 3 1 | 2.4212 | 37.10 | 2 | 140.2 | 7.6 | 12.9 | 0.7 |
| −1 2 3 | 2.4188 | 37.14 | 2 | 114.1 | 5.0 | 22.8 | 2.1 |
| −1 3 1 | 2.4106 | 37.27 | 2 | 137.0 | 7.2 | 12.8 | 0.7 |
| 1 3 0 | 2.4095 | 37.29 | 2 | 199.0 | 15.1 | 42.9 | 7.5 |
| 1 −3 0 | 2.3993 | 37.45 | 2 | 195.8 | 14.5 | 42.6 | 7.4 |
| 2 2 1 | 2.3548 | 38.19 | 2 | 83.3 | 2.5 | 23.4 | 2.2 |
| −2 2 1 | 2.3418 | 38.41 | 2 | 87.6 | 2.8 | 27.4 | 2.9 |
| 0 1 4 | 2.3354 | 38.52 | 2 | 107.7 | 4.1 | 28.9 | 3.2 |
| 0 0 4 | 2.3255 | 38.69 | 2 | 217.3 | 16.6 | 5.4 | 0.1 |
| 2 1 −2 | 2.3246 | 38.70 | 2 | 76.7 | 2.1 | 5.7 | 0.1 |
| 2 −1 2 | 2.3193 | 38.80 | 2 | 76.3 | 2.0 | 6.0 | 0.1 |
| 0 2 −3 | 2.2671 | 39.73 | 2 | 92.0 | 2.8 | 28.5 | 3.0 |
| 1 3 −1 | 2.2530 | 39.99 | 2 | 27.0 | 0.2 | 24.8 | 2.2 |
| 1 −3 1 | 2.2448 | 40.14 | 2 | 28.0 | 0.3 | 23.4 | 2.0 |
| 2 2 2 | 2.2023 | 40.95 | 2 | 124.5 | 4.8 | 82.6 | 23.6 |
| −2 2 2 | 2.1913 | 41.16 | 2 | 117.5 | 4.2 | 79.2 | 21.5 |
| 1 1 4 | 2.1736 | 41.51 | 2 | 34.2 | 0.4 | 25.5 | 2.2 |
| 0 3 −2 | 2.1468 | 42.06 | 2 | 96.2 | 2.7 | 11.7 | 0.4 |
| 2 0 3 | 2.1401 | 42.19 | 2 | 126.4 | 4.6 | 19.1 | 1.2 |
| 2 0 −3 | 2.1392 | 42.21 | 2 | 129.4 | 4.9 | 19.2 | 1.2 |
| 2 1 3 | 2.1287 | 42.43 | 2 | 95.9 | 2.6 | 10.3 | 0.3 |
| −2 1 3 | 2.1231 | 42.55 | 2 | 93.8 | 2.5 | 10.9 | 0.4 |
| 1 2 −3 | 2.1189 | 42.63 | 2 | 114.0 | 3.7 | 21.8 | 1.5 |
| 1 −2 3 | 2.1147 | 42.72 | 2 | 113.4 | 3.6 | 22.7 | 1.7 |
| 1 3 3 | 2.0558 | 44.01 | 2 | 59.8 | 0.9 | 28.6 | 2.5 |
| −1 3 3 | 2.0490 | 44.16 | 2 | 60.1 | 0.9 | 30.8 | 2.9 |
| 2 2 −2 | 2.0349 | 44.49 | 2 | 67.6 | 1.2 | 71.8 | 15.4 |
| 1 2 4 | 2.0330 | 44.53 | 2 | 101.7 | 2.7 | 19.1 | 1.1 |
| −1 2 4 | 2.0284 | 44.64 | 2 | 104.4 | 2.8 | 20.9 | 1.3 |
| 2 −2 2 | 2.0273 | 44.66 | 2 | 61.0 | 1.0 | 68.6 | 14.0 |
| 1 3 −2 | 2.0208 | 44.82 | 2 | 14.2 | 0.1 | 35.1 | 3.6 |
| 1 −3 2 | 2.0150 | 44.95 | 2 | 12.1 | 0.0 | 38.3 | 4.3 |
| 1 −1 4 | 2.0108 | 45.05 | 2 | 26.9 | 0.2 | 26.9 | 2.1 |
| 0 4 1 | 1.9975 | 45.37 | 2 | 52.8 | 0.7 | 45.0 | 5.8 |
| 2 2 3 | 1.9798 | 45.80 | 2 | 62.0 | 0.9 | 55.1 | 8.6 |
| 0 4 0 | 1.9739 | 45.94 | 2 | 62.4 | 0.9 | 68.7 | 13.4 |
| −2 2 3 | 1.9715 | 46.00 | 2 | 56.7 | 0.8 | 56.6 | 9.0 |
| 0 4 2 | 1.9327 | 46.98 | 2 | 141.3 | 4.6 | 31.4 | 2.7 |
| 3 1 0 | 1.9148 | 47.44 | 2 | 8.1 | 0.0 | 27.8 | 2.1 |
| 3 −1 0 | 1.9097 | 47.58 | 2 | 6.4 | 0.0 | 29.0 | 2.2 |
| 3 1 1 | 1.8903 | 48.10 | 2 | 59.9 | 0.8 | 41.0 | 4.4 |
| −3 1 1 | 1.8851 | 48.24 | 2 | 65.6 | 0.9 | 42.5 | 4.7 |
| 0 1 5 | 1.8799 | 48.38 | 2 | 98.0 | 2.0 | 27.2 | 1.9 |
| 0 2 −4 | 1.8756 | 48.50 | 2 | 101.0 | 2.2 | 31.2 | 2.5 |
| 0 4 −1 | 1.8705 | 48.64 | 2 | 171.6 | 6.2 | 6.3 | 0.1 |
| 3 1 −1 | 1.8610 | 48.90 | 2 | 94.2 | 1.8 | 19.9 | 1.0 |
| 0 0 5 | 1.8604 | 48.92 | 2 | 111.3 | 2.6 | 70.1 | 12.5 |
| 3 −1 1 | 1.8566 | 49.03 | 2 | 95.7 | 1.9 | 21.1 | 1.1 |
| 2 1 4 | 1.8345 | 49.66 | 2 | 96.4 | 1.9 | 13.8 | 0.5 |
| 2 0 4 | 1.8282 | 49.84 | 2 | 177.3 | 6.3 | 49.0 | 5.9 |
| 2 0 −4 | 1.8274 | 49.86 | 2 | 179.6 | 6.4 | 48.7 | 5.9 |
| 1 3 4 | 1.8128 | 50.29 | 2 | 154.8 | 4.7 | 60.2 | 8.8 |
| −1 3 4 | 1.8081 | 50.43 | 2 | 153.6 | 4.6 | 58.6 | 8.3 |
| 0 4 3 | 1.8022 | 50.61 | 2 | 184.3 | 6.5 | 31.1 | 2.3 |
| 2 2 −3 | 1.8016 | 50.63 | 2 | 76.1 | 1.1 | 54.4 | 7.1 |
| 2 −2 3 | 1.7965 | 50.78 | 2 | 78.2 | 1.2 | 56.8 | 7.7 |
| 3 1 2 | 1.7958 | 50.80 | 2 | 126.6 | 3.1 | 10.6 | 0.3 |
| −3 1 2 | 1.7911 | 50.95 | 2 | 132.7 | 3.3 | 12.4 | 0.4 |
| 1 2 −4 | 1.7890 | 51.01 | 2 | 106.9 | 2.2 | 21.1 | 1.1 |
| 1 −2 4 | 1.7866 | 51.08 | 2 | 108.0 | 2.2 | 22.8 | 1.2 |
| 1 3 −3 | 1.7792 | 51.31 | 2 | 132.9 | 3.3 | 29.6 | 2.1 |
| 1 −3 3 | 1.7754 | 51.43 | 2 | 129.8 | 3.1 | 26.9 | 1.7 |
| 3 2 0 | 1.7674 | 51.68 | 2 | 96.3 | 1.7 | 20.6 | 1.0 |
| 3 −2 0 | 1.7594 | 51.93 | 2 | 101.9 | 1.9 | 20.0 | 0.9 |
| 3 1 −2 | 1.7464 | 52.34 | 2 | 168.0 | 5.0 | 27.8 | 1.8 |
| 3 −1 2 | 1.7431 | 52.45 | 2 | 172.2 | 5.3 | 29.1 | 1.9 |
| 0 4 −2 | 1.7199 | 53.22 | 2 | 159.0 | 4.3 | 48.0 | 5.1 |
| 1 1 −5 | 1.6774 | 54.67 | 2 | 139.8 | 3.2 | 36.8 | 2.9 |
| 1 −1 5 | 1.6767 | 54.70 | 2 | 140.2 | 3.2 | 33.4 | 2.4 |
| 3 1 3 | 1.6588 | 55.34 | 2 | 91.7 | 1.3 | 28.5 | 1.7 |
| −3 1 3 | 1.6548 | 55.48 | 2 | 95.4 | 1.4 | 30.4 | 1.9 |
| 2 4 2 | 1.6220 | 56.71 | 2 | 121.4 | 2.2 | 24.3 | 1.2 |
| −2 4 2 | 1.6135 | 57.03 | 2 | 121.0 | 2.1 | 27.1 | 1.5 |
| 1 3 5 | 1.5909 | 57.92 | 2 | 138.7 | 2.7 | 20.0 | 0.8 |
| −1 3 5 | 1.5876 | 58.05 | 2 | 136.8 | 2.6 | 19.1 | 0.7 |
| 2 4 −1 | 1.5845 | 58.18 | 2 | 146.7 | 3.0 | 33.3 | 2.1 |
| 3 3 0 | 1.5819 | 58.28 | 2 | 152.0 | 3.2 | 23.1 | 1.0 |
| 2 −4 1 | 1.5769 | 58.48 | 2 | 143.5 | 2.9 | 35.2 | 2.4 |
| 2 0 5 | 1.5749 | 58.56 | 2 | 98.2 | 1.3 | 31.7 | 1.9 |
| 2 0 −5 | 1.5743 | 58.59 | 2 | 98.9 | 1.4 | 31.6 | 1.9 |
| 3 −3 0 | 1.5733 | 58.63 | 2 | 145.2 | 2.9 | 22.0 | 0.9 |
| 1 5 1 | 1.5468 | 59.74 | 2 | 146.8 | 2.8 | 15.9 | 0.5 |
| 2 4 3 | 1.5425 | 59.92 | 2 | 159.9 | 3.4 | 44.2 | 3.6 |
| −1 5 1 | 1.5422 | 59.93 | 2 | 147.6 | 2.9 | 15.0 | 0.4 |
| −2 4 3 | 1.5351 | 60.24 | 2 | 158.4 | 3.3 | 47.3 | 4.1 |
| 1 1 6 | 1.5180 | 60.99 | 2 | 126.6 | 2.0 | 13.3 | 0.3 |
| −1 1 6 | 1.5168 | 61.04 | 2 | 129.3 | 2.1 | 11.8 | 0.3 |
| 2 4 −2 | 1.4897 | 62.27 | 2 | 141.1 | 2.4 | 20.2 | 0.7 |
| 2 −4 2 | 1.4835 | 62.56 | 2 | 139.0 | 2.3 | 21.5 | 0.8 |
| 4 0 0 | 1.4782 | 62.81 | 2 | 176.4 | 3.7 | 1.2 | 0.0 |
| 1 1 −6 | 1.4331 | 65.03 | 2 | 137.6 | 2.1 | 17.7 | 0.5 |
| 1 −1 6 | 1.4326 | 65.05 | 2 | 137.9 | 2.1 | 14.4 | 0.3 |
| 4 2 2 | 1.3504 | 69.56 | 2 | 90.7 | 0.8 | 35.1 | 1.8 |
| −4 2 2 | 1.3453 | 69.86 | 2 | 81.2 | 0.6 | 35.3 | 1.8 |

## Limits

As a test, six supercells were drawn from the harmonic phonons' own distribution of displacements, with zero-point motion. This is the rms force that the harmonic constants miss in them, as a share of the whole, at the first of 100, 300 and 600 K where it passes 40%. The test's supercell is smaller than the phonons', and has harmonic constants of its own. A large share need not shift an element's mean frequency much.

| T (K) | All atoms of F1 | H | Al | Cs | Hg |
| --- | --- | --- | --- | --- | --- |
| 100 | 72% | 78% | 42% | 46% | 33% |

Texture, absorption, anomalous scattering and diffuse scattering are left out. Each ordering is periodic, so lines that come only from its order would be weaker, broader or absent in a disordered sample. Neutrons are strongly absorbed by natural Hg, and that absorption is left out. In F1 72% of the rms force at 100 K isn't harmonic, so its values at that temperature and above are rough. No separate long-range electric term is added to the phonons, so the splitting of longitudinal from transverse optical modes is missing at Γ and rough near it. Ordinary hydrogen gives neutrons a large incoherent background, and the deuteride's strengths would differ.
